# Thermal expansion and heat capacity: HgXe2F6, polymorph S1

The nominal charges in HgXe2F6 are Hg +2, Xe +2 and F -1.

The phonons here are calculated in the learned interatomic potential that was used for the structure search.

A harmonic crystal doesn't expand. A real one does because its frequencies change with strain, so that straining it can lower the phonons' free energy at the cost of some elastic energy. Two routes are taken. The first expands to first order about the static structure, which gives every direction. The second finds the least of the free energy over several volumes, which also gives the bulk modulus against temperature, but it keeps the static shape of the cell at each volume. Neither includes the change of frequency that the phonons' own amplitudes bring.

## Polymorph S1

The structure (Pm, 54 atoms) was taken from DFT and relaxed again in the learned potential, since phonons need a structure at rest in the forces that are used. Its volume went from 18.137 to 18.390 Å³ per atom, a change of 1.4%, and the furthest that an atom moved within the cell was 0.188 Å. The conventional cell is then a = 3.979, b = 4.282 and c = 58.278 Å, with α = 90.0°, β = 90.0° and γ = 90.0°.

The force constants come from moving each of the 54 atoms of the primitive cell by ±0.02 Å along three axes, in a supercell of 3564 atoms whose shortest repeat is 35.1 Å. On a mesh of 16×16×2 wave vectors, which avoids Γ, the frequencies reach 17.81 THz and average 6.19 THz. As interpolated, the lowest is imaginary, at 0.41i THz, and the 0.02% of the modes that are imaginary or under 0.1 THz are left out of every sum.

The softest interpolated modes were calculated again in supercells that hold their wave vectors, which are given in the conventional cell's reciprocal axes.

| q | Atoms in the supercell | Lowest mode as interpolated (THz) | Calculated directly (THz) |
| --- | --- | --- | --- |
| (−1/18, 1/9, 2/9) | 972 | 0.39i | 0.35 |

The mesh's modes are spread as follows, per atom of the crystal. Each mode is divided among the elements by their shares of its kinetic energy.

| Frequency (THz) | All | F | Xe | Hg |
| --- | --- | --- | --- | --- |
| 0.00 to 0.59 | 0.0146 | 0.0030 | 0.0064 | 0.0051 |
| 0.59 to 1.19 | 0.1319 | 0.0259 | 0.0569 | 0.0491 |
| 1.19 to 1.78 | 0.3850 | 0.0785 | 0.2174 | 0.0891 |
| 1.78 to 2.37 | 0.3723 | 0.0937 | 0.1953 | 0.0833 |
| 2.37 to 2.97 | 0.2057 | 0.1008 | 0.0427 | 0.0623 |
| 2.97 to 3.56 | 0.2248 | 0.1983 | 0.0164 | 0.0102 |
| 3.56 to 4.16 | 0.1944 | 0.1845 | 0.0064 | 0.0036 |
| 4.16 to 4.75 | 0.0776 | 0.0711 | 0.0016 | 0.0050 |
| 4.75 to 5.34 | 0.0778 | 0.0721 | 0.0026 | 0.0031 |
| 5.34 to 5.94 | 0.0557 | 0.0536 | 0.0002 | 0.0018 |
| 5.94 to 6.53 | 0.0950 | 0.0838 | 0.0094 | 0.0017 |
| 6.53 to 7.12 | 0.2703 | 0.2340 | 0.0348 | 0.0014 |
| 7.12 to 7.72 | 0.1877 | 0.1650 | 0.0219 | 0.0008 |
| 7.72 to 8.31 | 0.0401 | 0.0366 | 0.0032 | 0.0002 |
| 8.90 to 9.50 | 0.0001 | 0.0001 | 0.0000 | 0.0000 |
| 9.50 to 10.09 | 0.0019 | 0.0019 | 0.0000 | 0.0000 |
| 10.09 to 10.68 | 0.0043 | 0.0043 | 0.0000 | 0.0001 |
| 10.68 to 11.28 | 0.0069 | 0.0068 | 0.0000 | 0.0001 |
| 11.28 to 11.87 | 0.0116 | 0.0114 | 0.0000 | 0.0002 |
| 11.87 to 12.47 | 0.0195 | 0.0190 | 0.0000 | 0.0004 |
| 12.47 to 13.06 | 0.0227 | 0.0220 | 0.0002 | 0.0006 |
| 13.06 to 13.65 | 0.0370 | 0.0354 | 0.0007 | 0.0009 |
| 13.65 to 14.25 | 0.0292 | 0.0256 | 0.0011 | 0.0024 |
| 14.25 to 14.84 | 0.0761 | 0.0634 | 0.0086 | 0.0040 |
| 14.84 to 15.43 | 0.3151 | 0.2902 | 0.0224 | 0.0025 |
| 15.43 to 16.03 | 0.0993 | 0.0838 | 0.0122 | 0.0033 |
| 16.03 to 16.62 | 0.0336 | 0.0277 | 0.0044 | 0.0015 |
| 16.62 to 17.21 | 0.0081 | 0.0065 | 0.0015 | 0.0002 |
| 17.21 to 17.81 | 0.0012 | 0.0009 | 0.0002 | 0.0000 |

### Heat capacity and entropy

With x = hν/kT, a mode adds k·x²eˣ/(eˣ − 1)² to the heat capacity, k[x/(eˣ − 1) − ln(1 − e⁻ˣ)] to the entropy, and hν/2 + kT ln(1 − e⁻ˣ) to the free energy. These are averaged over the mesh, and given per atom. The mean square frequency is 63.53 THz², which corresponds to a Debye temperature of (h/k)·√(5⟨ν²⟩/3) = 494 K.

| T (K) | Free energy (meV) | Energy (meV) | Entropy (k) | Cv (k) | Cv (J/(g K)) |
| --- | --- | --- | --- | --- | --- |
| 0 | 38.41 | 38.41 | 0.0000 | 0.0000 | 0.0000 |
| 30 | 38.15 | 39.00 | 0.3296 | 0.6366 | 0.0825 |
| 40 | 37.77 | 39.66 | 0.5491 | 0.8936 | 0.1159 |
| 50 | 37.20 | 40.52 | 0.7721 | 1.1059 | 0.1434 |
| 75 | 34.96 | 43.36 | 1.3010 | 1.5039 | 0.1950 |
| 100 | 31.63 | 46.92 | 1.7738 | 1.7817 | 0.2310 |
| 125 | 27.35 | 50.99 | 2.1949 | 1.9912 | 0.2582 |
| 150 | 22.21 | 55.47 | 2.5731 | 2.1573 | 0.2797 |
| 200 | 9.66 | 65.32 | 3.2295 | 2.4008 | 0.3113 |
| 250 | −5.48 | 76.04 | 3.7838 | 2.5619 | 0.3321 |
| 300 | −22.83 | 87.32 | 4.2610 | 2.6700 | 0.3462 |
| 350 | −42.11 | 99.00 | 4.6786 | 2.7445 | 0.3558 |
| 400 | −63.08 | 110.94 | 5.0487 | 2.7972 | 0.3627 |
| 450 | −85.56 | 123.08 | 5.3805 | 2.8356 | 0.3676 |
| 500 | −109.40 | 135.37 | 5.6808 | 2.8643 | 0.3714 |
| 600 | −160.68 | 160.23 | 6.2068 | 2.9033 | 0.3764 |
| 700 | −216.15 | 185.36 | 6.6563 | 2.9277 | 0.3796 |
| 800 | −275.24 | 210.66 | 7.0483 | 2.9439 | 0.3817 |
| 900 | −337.50 | 236.08 | 7.3958 | 2.9553 | 0.3832 |
| 1000 | −402.60 | 261.59 | 7.7076 | 2.9634 | 0.3842 |

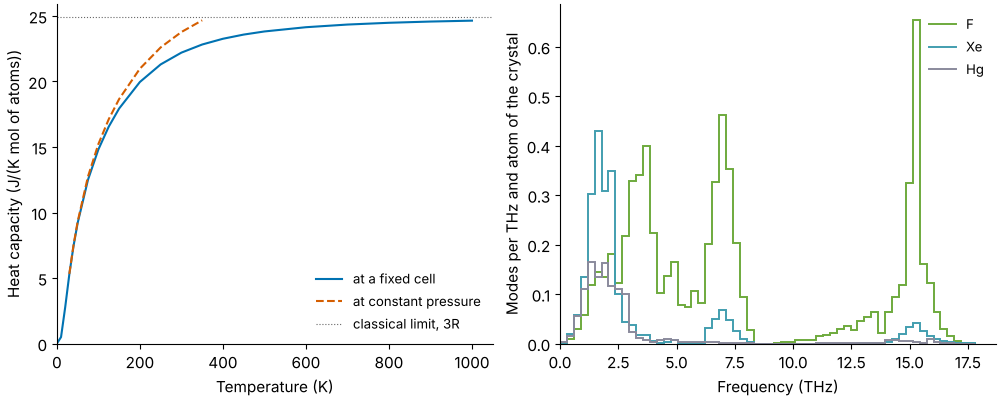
The lattice's heat capacity in S1 (left), and the density of the phonons from which it comes, divided among the elements by their shares of each mode's kinetic energy (right). The curve at constant pressure ends before the strain from warming passes 1.7% in the mean or 3% in one direction.

### Stiffness

The cell was strained by ±0.6% in each of the six Voigt directions, with shears as engineering strains, and its atoms were relaxed each time. x, y and z are the Cartesian axes in which the conventional cell's unit vectors are a = (1.000, 0.000, 0.000), b = (0.000, 1.000, 0.000), c = (0.000, 0.000, 1.000). Stresses are in GPa, and positive in tension.

| Strain | xx | yy | zz | yz | xz | xy | Energy (meV/atom) | Largest shift (Å) |
| --- | --- | --- | --- | --- | --- | --- | --- | --- |
| +xx | 0.154 | 0.075 | 0.068 | 0.000 | 0.000 | 0.000 | 0.051 | 0.019 |
| −xx | −0.168 | −0.079 | −0.072 | 0.000 | 0.000 | 0.000 | 0.054 | 0.018 |
| +yy | 0.076 | 0.147 | 0.075 | 0.000 | 0.000 | 0.000 | 0.047 | 0.016 |
| −yy | −0.079 | −0.151 | −0.078 | 0.000 | 0.000 | 0.000 | 0.048 | 0.016 |
| +zz | 0.066 | 0.072 | 0.335 | 0.000 | 0.000 | 0.000 | 0.113 | 0.022 |
| −zz | −0.074 | −0.080 | −0.358 | 0.000 | 0.000 | 0.000 | 0.118 | 0.021 |
| +yz | −0.001 | −0.001 | −0.002 | 0.080 | 0.000 | 0.000 | 0.024 | 0.016 |
| −yz | −0.001 | −0.001 | −0.002 | −0.080 | 0.000 | 0.000 | 0.024 | 0.016 |
| +xz | 0.000 | −0.001 | −0.001 | 0.000 | 0.062 | 0.000 | 0.018 | 0.034 |
| −xz | 0.000 | −0.001 | −0.001 | 0.000 | −0.062 | 0.000 | 0.018 | 0.034 |
| +xy | −0.001 | −0.001 | −0.001 | 0.000 | 0.000 | 0.087 | 0.027 | 0.007 |
| −xy | −0.001 | −0.001 | −0.001 | 0.000 | 0.000 | −0.087 | 0.027 | 0.007 |

Each column of the stiffness is the difference between two such stresses over 0.012. So C₁₁ = (0.154 − (−0.168))/0.012 = 26.8 GPa. Making the matrix symmetric and giving it the relaxed structure's symmetry changes no entry by more than 0.1 GPa.

| C (GPa) | xx | yy | zz | yz | xz | xy |
| --- | --- | --- | --- | --- | --- | --- |
| xx | 26.8 | 12.8 | 11.7 | 0.0 | 0.0 | 0.0 |
| yy | 12.8 | 24.8 | 12.7 | 0.0 | 0.0 | 0.0 |
| zz | 11.7 | 12.7 | 57.7 | 0.0 | 0.0 | 0.0 |
| yz | 0.0 | 0.0 | 0.0 | 13.3 | 0.0 | 0.0 |
| xz | 0.0 | 0.0 | 0.0 | 0.0 | 10.4 | 0.0 |
| xy | 0.0 | 0.0 | 0.0 | 0.0 | 0.0 | 14.5 |

Its least eigenvalue is 10.4 GPa, so it resists every strain. Its inverse is the compliance S, and one over the sum of S's upper left nine entries is the static bulk modulus under even pressure, 18.3 GPa.

### Grüneisen parameters

The force constants were calculated again in each of the twelve strained cells. A mode with eigenvector e and angular frequency ω then has γᵢ = −⟨e|∂D/∂εᵢ|e⟩/(2ω²) = −∂ln ω/∂εᵢ, where D is the dynamical matrix, and its volume parameter is the mean of γ along x, y and z. The optical modes at Γ are these. Each tensor is given the relaxed structure's symmetry, since a supercell can have less. Modes within 0.005 THz share their mean. No separate long-range electric term is added to the phonons, so the splitting of longitudinal from transverse optical modes is missing at Γ and rough near it.

| Mode | THz | Mostly | γ xx | γ yy | γ zz | γ volume |
| --- | --- | --- | --- | --- | --- | --- |
| 4 | 0.21 | Xe 44% | 1.61 | 5.02 | 3.75 | 3.46 |
| 5 | 0.25 | Xe 46% | 3.07 | 1.19 | 3.69 | 2.65 |
| 6 | 0.27 | Xe 73% | 0.85 | 3.60 | 2.96 | 2.47 |
| 7 | 0.29 | Xe 64% | 1.17 | 1.15 | 1.87 | 1.40 |
| 8 | 0.47 | Xe 44% | 1.83 | 0.88 | 5.44 | 2.72 |
| 9 | 0.47 | Xe 66% | 1.83 | 0.88 | 5.44 | 2.72 |
| 10 | 0.52 | Hg 40% | 2.01 | 1.41 | 2.29 | 1.90 |
| 11 | 0.53 | Xe 43% | −0.17 | 2.30 | 2.13 | 1.42 |
| 12 | 0.55 | Xe 64% | 2.29 | 2.15 | 3.41 | 2.62 |
| 13 | 0.59 | Xe 66% | 0.31 | 3.34 | 3.24 | 2.30 |
| 14 | 0.70 | Xe 44% | 0.28 | 3.30 | 3.45 | 2.34 |
| 15 | 0.79 | Xe 60% | 1.66 | 2.55 | 3.44 | 2.55 |
| 16 | 0.80 | Xe 64% | 1.66 | 2.55 | 3.44 | 2.55 |
| 17 | 0.84 | Xe 45% | 1.24 | 1.44 | 2.33 | 1.67 |
| 18 | 0.99 | Xe 65% | 0.99 | 3.35 | 3.02 | 2.45 |
| 19 | 1.04 | Hg 42% | 0.38 | 2.46 | 2.82 | 1.89 |
| 20 | 1.05 | Xe 43% | 1.74 | 1.95 | 3.37 | 2.36 |
| 21 | 1.07 | Xe 64% | 1.64 | 1.88 | 3.28 | 2.27 |
| 22 | 1.08 | Hg 44% | 1.34 | 1.90 | 3.95 | 2.39 |
| 23 | 1.13 | Xe 58% | 2.20 | 1.88 | 3.32 | 2.46 |
| 24 | 1.24 | Xe 45% | 0.76 | 2.92 | 3.23 | 2.30 |
| 25 | 1.34 | Xe 56% | 1.04 | 2.76 | 3.26 | 2.35 |
| 26 | 1.37 | Hg 53% | 0.97 | 1.48 | 2.62 | 1.69 |
| 27 | 1.38 | Xe 59% | 2.55 | 2.08 | 3.84 | 2.82 |
| 28 | 1.43 | Xe 55% | 1.51 | 1.61 | 3.88 | 2.33 |
| 29 | 1.53 | Hg 49% | 1.04 | 2.43 | 2.30 | 1.92 |
| 30 | 1.57 | Xe 56% | 1.48 | 1.96 | 4.23 | 2.56 |
| 31 | 1.59 | Xe 61% | 1.55 | 2.93 | 3.91 | 2.80 |
| 32 | 1.61 | Xe 54% | 2.41 | 2.08 | 3.77 | 2.76 |
| 33 | 1.68 | Hg 48% | 1.10 | 1.55 | 2.54 | 1.73 |
| 34 | 1.75 | Xe 40% | 0.57 | 1.91 | 3.03 | 1.83 |
| 35 | 1.81 | Xe 57% | 1.33 | 2.44 | 3.11 | 2.29 |
| 36 | 1.83 | Xe 40% | 1.70 | 1.96 | 3.11 | 2.25 |
| 37 | 1.88 | Xe 41% | 1.51 | 2.34 | 3.92 | 2.59 |
| 38 | 1.92 | Hg 46% | 1.13 | 1.53 | 2.46 | 1.71 |
| 39 | 1.95 | Xe 56% | 1.60 | 1.59 | 3.67 | 2.29 |
| 40 | 1.99 | Hg 62% | 0.29 | 2.12 | 1.41 | 1.27 |
| 41 | 2.00 | Hg 46% | 1.33 | 1.83 | 2.78 | 1.98 |
| 42 | 2.01 | Xe 69% | 1.67 | 2.53 | 3.13 | 2.44 |
| 43 | 2.12 | Xe 72% | 2.59 | 2.27 | 3.01 | 2.62 |
| 44 | 2.14 | Xe 60% | 1.61 | 2.31 | 3.17 | 2.36 |
| 45 | 2.18 | Xe 83% | 2.67 | 2.42 | 2.84 | 2.64 |
| 46 | 2.20 | Hg 53% | 1.53 | 2.01 | 2.66 | 2.07 |
| 47 | 2.24 | Hg 83% | −0.52 | 1.18 | 0.72 | 0.46 |
| 48 | 2.28 | Xe 65% | 1.75 | 1.88 | 3.63 | 2.42 |
| 49 | 2.41 | Xe 52% | 1.52 | 2.12 | 2.78 | 2.14 |
| 50 | 2.44 | F 83% | 1.41 | 3.51 | 2.79 | 2.57 |
| 51 | 2.50 | Hg 41% | 1.82 | 1.98 | 2.67 | 2.16 |
| 52 | 2.55 | Xe 71% | 2.00 | 2.33 | 3.16 | 2.50 |
| 53 | 2.60 | F 66% | 1.73 | 3.31 | 2.22 | 2.42 |
| 54 | 2.64 | Xe 70% | 2.14 | 2.43 | 2.94 | 2.50 |
| 55 | 2.68 | Xe 72% | 2.11 | 2.41 | 2.75 | 2.42 |
| 56 | 2.69 | F 90% | 2.90 | 2.26 | 3.01 | 2.72 |
| 57 | 2.70 | F 61% | 1.59 | 2.37 | 2.10 | 2.02 |
| 58 | 2.77 | F 68% | 1.39 | −2.33 | −0.94 | −0.63 |
| 59 | 2.83 | F 83% | 2.81 | 2.27 | 2.63 | 2.57 |
| 60 | 2.84 | F 54% | −0.64 | 2.18 | 1.40 | 0.98 |
| 61 | 2.85 | F 62% | 1.09 | 3.28 | 1.73 | 2.03 |
| 62 | 2.97 | F 58% | 1.38 | 2.86 | 1.38 | 1.88 |
| 63 | 2.98 | F 80% | 2.78 | 2.31 | 2.11 | 2.40 |
| 64 | 3.00 | F 65% | 1.05 | 2.31 | 1.05 | 1.47 |
| 65 | 3.13 | F 71% | 2.17 | 2.42 | 1.06 | 1.88 |
| 66 | 3.13 | F 80% | 2.17 | 2.42 | 1.06 | 1.88 |
| 67 | 3.19 | F 88% | 1.96 | 1.75 | 0.36 | 1.36 |
| 68 | 3.28 | F 82% | 2.09 | 0.95 | 0.69 | 1.25 |
| 69 | 3.29 | F 82% | 2.39 | 1.53 | 0.95 | 1.62 |
| 70 | 3.37 | F 89% | 1.67 | 3.36 | −0.66 | 1.46 |
| 71 | 3.43 | F 85% | 2.36 | 2.03 | 1.03 | 1.81 |
| 72 | 3.50 | F 93% | 1.58 | 3.37 | −1.05 | 1.30 |
| 73 | 3.52 | F 88% | 1.88 | 1.94 | 1.13 | 1.65 |
| 74 | 3.59 | F 89% | 2.10 | 2.07 | 0.72 | 1.63 |
| 75 | 3.61 | F 96% | 1.72 | 3.69 | −1.41 | 1.34 |
| 76 | 3.70 | F 99% | 2.16 | 2.97 | −1.03 | 1.37 |
| 77 | 3.70 | F 90% | 2.16 | 2.97 | −1.03 | 1.37 |
| 78 | 3.72 | F 90% | 3.08 | 0.04 | 1.38 | 1.50 |
| 79 | 3.85 | F 93% | 2.84 | 2.29 | −0.76 | 1.46 |
| 80 | 4.00 | F 96% | 2.94 | 2.36 | −1.33 | 1.32 |
| 81 | 4.10 | F 96% | 2.46 | 1.52 | −0.58 | 1.14 |
| 82 | 4.10 | F 99% | 2.46 | 1.52 | −0.58 | 1.14 |
| 83 | 4.14 | F 96% | 1.33 | 2.00 | 0.02 | 1.12 |
| 84 | 4.14 | F 96% | 1.96 | 2.06 | 0.81 | 1.61 |
| 85 | 4.18 | F 94% | −1.38 | 2.30 | 0.99 | 0.64 |
| 86 | 4.26 | F 91% | −0.78 | 2.77 | 1.48 | 1.16 |
| 87 | 4.30 | F 89% | −0.29 | 2.37 | 1.10 | 1.06 |
| 88 | 4.45 | F 98% | 2.11 | 0.96 | 2.20 | 1.76 |
| 89 | 4.50 | F 86% | −0.53 | 1.68 | 1.39 | 0.85 |
| 90 | 4.51 | F 85% | −0.32 | 1.69 | 1.24 | 0.87 |
| 91 | 4.96 | F 90% | 1.58 | 1.13 | 0.04 | 0.92 |
| 92 | 4.97 | F 90% | 1.58 | 1.13 | 0.04 | 0.92 |
| 93 | 6.05 | F 93% | 1.95 | 1.79 | −0.46 | 1.09 |
| 94 | 6.13 | F 93% | 1.80 | 1.40 | −0.24 | 0.99 |
| 95 | 6.21 | F 95% | 1.60 | 1.24 | 0.04 | 0.96 |
| 96 | 6.23 | F 95% | 1.17 | 1.78 | 0.64 | 1.19 |
| 97 | 6.26 | F 81% | 0.73 | 0.66 | 0.56 | 0.65 |
| 98 | 6.26 | F 93% | 0.73 | 0.66 | 0.56 | 0.65 |
| 99 | 6.31 | F 79% | 0.08 | 0.33 | 0.32 | 0.24 |
| 100 | 6.33 | F 78% | 0.23 | 0.19 | 0.37 | 0.27 |
| 101 | 6.40 | F 81% | 0.13 | 0.46 | 0.26 | 0.28 |
| 102 | 6.43 | F 80% | 0.37 | 0.31 | 0.26 | 0.32 |
| 103 | 6.52 | F 83% | 0.15 | 0.59 | 0.18 | 0.31 |
| 104 | 6.56 | F 82% | 0.51 | 0.41 | 0.13 | 0.35 |
| 105 | 6.63 | F 99% | 1.57 | 2.18 | 0.44 | 1.40 |
| 106 | 6.63 | F 84% | 0.20 | 0.64 | 0.11 | 0.31 |
| 107 | 6.72 | F 85% | 0.59 | 0.49 | 0.03 | 0.37 |
| 108 | 6.75 | F 85% | 0.20 | 0.70 | −0.02 | 0.29 |
| 109 | 6.87 | F 86% | 0.22 | 0.74 | −0.08 | 0.29 |
| 110 | 6.88 | F 87% | 0.72 | 0.57 | −0.03 | 0.42 |
| 111 | 6.97 | F 87% | 0.22 | 0.81 | −0.15 | 0.30 |
| 112 | 6.98 | F 99% | 1.26 | 1.89 | 0.51 | 1.22 |
| 113 | 7.05 | F 87% | 0.74 | 0.53 | −0.13 | 0.38 |
| 114 | 7.06 | F 88% | 0.27 | 0.84 | −0.19 | 0.31 |
| 115 | 7.13 | F 88% | 0.29 | 0.86 | −0.26 | 0.30 |
| 116 | 7.18 | F 89% | 0.31 | 0.88 | −0.27 | 0.31 |
| 117 | 7.20 | F 88% | 0.79 | 0.55 | −0.17 | 0.39 |
| 118 | 7.22 | F 89% | 0.31 | 0.90 | −0.29 | 0.30 |
| 119 | 7.30 | F 95% | 0.97 | 1.28 | 0.24 | 0.83 |
| 120 | 7.33 | F 93% | 0.91 | 1.01 | 0.09 | 0.67 |
| 121 | 7.41 | F 89% | 0.83 | 0.55 | −0.29 | 0.37 |
| 122 | 7.47 | F 90% | 0.84 | 0.55 | −0.30 | 0.36 |
| 123 | 7.61 | F 100% | 1.15 | 1.78 | 0.68 | 1.20 |
| 124 | 7.80 | F 99% | 1.18 | 1.74 | 0.68 | 1.20 |
| 125 | 7.95 | F 94% | 1.08 | 0.95 | 0.52 | 0.85 |
| 126 | 7.95 | F 94% | 1.08 | 0.95 | 0.52 | 0.85 |
| 127 | 9.46 | F 100% | −1.57 | −4.53 | −0.09 | −2.06 |
| 128 | 10.04 | F 99% | −1.45 | −3.59 | −0.35 | −1.80 |
| 129 | 10.91 | F 97% | −1.27 | −2.68 | −0.46 | −1.47 |
| 130 | 11.89 | F 94% | −1.21 | −2.06 | −0.50 | −1.26 |
| 131 | 12.83 | F 91% | −1.16 | −1.86 | −0.40 | −1.14 |
| 132 | 13.85 | F 91% | −0.67 | −0.74 | −0.11 | −0.51 |
| 133 | 14.40 | F 89% | −0.50 | −0.70 | 0.11 | −0.36 |
| 134 | 14.45 | F 91% | −0.84 | −0.98 | −0.15 | −0.66 |
| 135 | 15.06 | F 95% | −0.29 | −0.51 | 0.17 | −0.21 |
| 136 | 15.10 | F 100% | 0.09 | 0.06 | 0.42 | 0.19 |
| 137 | 15.11 | F 99% | 0.09 | 0.06 | 0.42 | 0.19 |
| 138 | 15.11 | F 100% | 0.11 | 0.11 | 0.43 | 0.21 |
| 139 | 15.12 | F 100% | 0.11 | 0.11 | 0.43 | 0.21 |
| 140 | 15.12 | F 99% | 0.11 | 0.11 | 0.43 | 0.21 |
| 141 | 15.16 | F 98% | 0.05 | 0.01 | 0.29 | 0.12 |
| 142 | 15.20 | F 98% | 0.11 | 0.08 | 0.33 | 0.17 |
| 143 | 15.28 | F 96% | 0.03 | 0.02 | 0.27 | 0.11 |
| 144 | 15.33 | F 96% | −0.04 | −0.11 | 0.26 | 0.04 |
| 145 | 15.45 | F 94% | −0.16 | −0.31 | 0.17 | −0.10 |
| 146 | 15.47 | F 94% | −0.06 | −0.11 | 0.24 | 0.02 |
| 147 | 15.61 | F 97% | −0.10 | −0.15 | 0.32 | 0.03 |
| 148 | 15.69 | F 88% | −0.47 | −0.61 | −0.05 | −0.38 |
| 149 | 15.94 | F 79% | −0.15 | −0.26 | −0.09 | −0.17 |
| 150 | 15.98 | F 83% | −0.27 | −0.31 | 0.00 | −0.19 |
| 151 | 16.18 | F 83% | −0.16 | −0.21 | 0.05 | −0.11 |
| 152 | 16.31 | F 83% | −0.12 | −0.03 | 0.13 | −0.01 |
| 153 | 16.56 | F 81% | −0.01 | 0.00 | 0.22 | 0.07 |
| 154 | 16.62 | F 82% | −0.43 | −0.35 | −0.14 | −0.31 |
| 155 | 16.79 | F 80% | −0.06 | −0.08 | 0.26 | 0.04 |
| 156 | 16.97 | F 80% | 0.05 | 0.05 | 0.30 | 0.13 |
| 157 | 17.11 | F 79% | 0.05 | 0.01 | 0.31 | 0.13 |
| 158 | 17.25 | F 79% | 0.05 | 0.05 | 0.30 | 0.13 |
| 159 | 17.33 | F 78% | 0.08 | 0.05 | 0.32 | 0.15 |
| 160 | 17.48 | F 78% | 0.04 | 0.03 | 0.20 | 0.09 |
| 161 | 17.74 | F 78% | −0.02 | 0.07 | 0.15 | 0.07 |
| 162 | 17.94 | F 78% | −0.07 | −0.04 | 0.20 | 0.03 |

Over the whole mesh, with the branches numbered by frequency at each wave vector:

| Branch | Range (THz) | Mean γ | Its standard deviation | Heat capacity at 300 K (k) | Mostly |
| --- | --- | --- | --- | --- | --- |
| 1 | 0.41i to 1.20 | 5.15 | 6.29 | 0.959 | Hg 68% |
| 2 | 0.16 to 1.20 | 4.16 | 3.65 | 0.998 | Hg 59% |
| 3 | 0.20 to 1.34 | 2.02 | 0.88 | 0.998 | Hg 46% |
| 4 | 0.22 to 1.38 | 2.07 | 0.73 | 0.998 | Xe 43% |
| 5 | 0.31 to 1.50 | 2.06 | 0.60 | 0.997 | Xe 51% |
| 6 | 0.34 to 1.50 | 2.03 | 0.55 | 0.997 | Xe 49% |
| 7 | 0.37 to 1.52 | 2.04 | 0.45 | 0.997 | Xe 51% |
| 8 | 0.46 to 1.53 | 1.98 | 0.43 | 0.997 | Xe 47% |
| 9 | 0.48 to 1.54 | 2.01 | 0.42 | 0.997 | Xe 49% |
| 10 | 0.50 to 1.55 | 2.02 | 0.41 | 0.997 | Xe 50% |
| 11 | 0.58 to 1.57 | 2.08 | 0.35 | 0.997 | Xe 57% |
| 12 | 0.63 to 1.57 | 2.06 | 0.28 | 0.997 | Xe 57% |
| 13 | 0.67 to 1.59 | 2.03 | 0.33 | 0.996 | Xe 57% |
| 14 | 0.71 to 1.59 | 2.04 | 0.34 | 0.996 | Xe 57% |
| 15 | 0.77 to 1.60 | 2.10 | 0.31 | 0.996 | Xe 62% |
| 16 | 0.84 to 1.61 | 2.18 | 0.31 | 0.996 | Xe 62% |
| 17 | 0.90 to 1.61 | 2.16 | 0.29 | 0.996 | Xe 63% |
| 18 | 0.94 to 1.62 | 2.17 | 0.30 | 0.996 | Xe 64% |
| 19 | 0.99 to 1.63 | 2.33 | 0.38 | 0.995 | Xe 64% |
| 20 | 1.03 to 1.64 | 2.21 | 0.36 | 0.995 | Xe 62% |
| 21 | 1.10 to 1.68 | 2.31 | 0.38 | 0.995 | Xe 62% |
| 22 | 1.18 to 1.71 | 2.30 | 0.36 | 0.995 | Xe 61% |
| 23 | 1.19 to 1.76 | 2.27 | 0.36 | 0.995 | Xe 59% |
| 24 | 1.23 to 1.78 | 2.23 | 0.36 | 0.994 | Xe 57% |
| 25 | 1.32 to 1.80 | 2.21 | 0.38 | 0.994 | Xe 58% |
| 26 | 1.37 to 1.81 | 2.24 | 0.36 | 0.994 | Xe 58% |
| 27 | 1.40 to 1.83 | 2.27 | 0.28 | 0.994 | Xe 57% |
| 28 | 1.44 to 1.85 | 2.24 | 0.33 | 0.994 | Xe 53% |
| 29 | 1.49 to 1.89 | 2.26 | 0.32 | 0.993 | Xe 54% |
| 30 | 1.59 to 1.94 | 2.20 | 0.42 | 0.993 | Xe 51% |
| 31 | 1.60 to 1.98 | 2.22 | 0.38 | 0.993 | Xe 49% |
| 32 | 1.63 to 2.00 | 2.31 | 0.37 | 0.993 | Xe 52% |
| 33 | 1.72 to 2.04 | 2.21 | 0.47 | 0.992 | Xe 46% |
| 34 | 1.74 to 2.06 | 2.26 | 0.44 | 0.992 | Xe 46% |
| 35 | 1.81 to 2.11 | 2.29 | 0.50 | 0.992 | Xe 49% |
| 36 | 1.83 to 2.12 | 2.28 | 0.46 | 0.992 | Xe 48% |
| 37 | 1.85 to 2.26 | 2.60 | 0.32 | 0.991 | Xe 58% |
| 38 | 1.92 to 2.26 | 2.57 | 0.39 | 0.991 | Xe 57% |
| 39 | 1.94 to 2.35 | 2.58 | 0.36 | 0.991 | Xe 57% |
| 40 | 1.98 to 2.35 | 2.67 | 0.39 | 0.991 | Xe 58% |
| 41 | 2.00 to 2.37 | 2.64 | 0.39 | 0.990 | Xe 57% |
| 42 | 2.02 to 2.39 | 2.72 | 0.35 | 0.990 | Xe 56% |
| 43 | 2.07 to 2.40 | 2.71 | 0.32 | 0.990 | Xe 53% |
| 44 | 2.11 to 2.41 | 2.72 | 0.39 | 0.990 | Xe 55% |
| 45 | 2.13 to 2.42 | 2.72 | 0.41 | 0.989 | Xe 54% |
| 46 | 2.16 to 2.43 | 2.76 | 0.42 | 0.989 | Xe 57% |
| 47 | 2.19 to 2.46 | 2.72 | 0.43 | 0.989 | Xe 51% |
| 48 | 2.22 to 2.46 | 2.70 | 0.45 | 0.989 | Xe 48% |
| 49 | 2.24 to 2.48 | 2.69 | 0.35 | 0.988 | Xe 48% |
| 50 | 2.29 to 2.50 | 2.46 | 0.43 | 0.988 | Xe 43% |
| 51 | 2.32 to 2.62 | 2.24 | 0.45 | 0.987 | Hg 41% |
| 52 | 2.36 to 2.66 | 2.16 | 0.41 | 0.987 | Hg 44% |
| 53 | 2.49 to 2.90 | 2.13 | 0.28 | 0.986 | F 44% |
| 54 | 2.51 to 2.90 | 2.07 | 0.33 | 0.985 | Hg 42% |
| 55 | 2.57 to 3.07 | 1.96 | 0.35 | 0.984 | F 55% |
| 56 | 2.61 to 3.08 | 1.91 | 0.36 | 0.984 | F 60% |
| 57 | 2.66 to 3.26 | 1.85 | 0.32 | 0.983 | F 63% |
| 58 | 2.66 to 3.32 | 1.86 | 0.30 | 0.983 | F 65% |
| 59 | 2.75 to 3.38 | 1.88 | 0.38 | 0.982 | F 72% |
| 60 | 2.77 to 3.39 | 1.84 | 0.46 | 0.981 | F 76% |
| 61 | 2.78 to 3.43 | 1.86 | 0.40 | 0.981 | F 79% |
| 62 | 2.78 to 3.43 | 1.85 | 0.40 | 0.980 | F 82% |
| 63 | 2.87 to 3.46 | 1.80 | 0.41 | 0.980 | F 82% |
| 64 | 2.87 to 3.47 | 1.85 | 0.33 | 0.979 | F 85% |
| 65 | 2.92 to 3.47 | 1.79 | 0.35 | 0.979 | F 86% |
| 66 | 2.92 to 3.47 | 1.80 | 0.33 | 0.978 | F 87% |
| 67 | 3.05 to 3.49 | 1.72 | 0.32 | 0.977 | F 88% |
| 68 | 3.05 to 3.50 | 1.72 | 0.37 | 0.977 | F 88% |
| 69 | 3.15 to 3.57 | 1.57 | 0.43 | 0.976 | F 88% |
| 70 | 3.16 to 3.61 | 1.57 | 0.35 | 0.976 | F 89% |
| 71 | 3.22 to 3.63 | 1.62 | 0.26 | 0.975 | F 90% |
| 72 | 3.22 to 3.67 | 1.48 | 0.28 | 0.974 | F 90% |
| 73 | 3.48 to 3.75 | 1.50 | 0.23 | 0.973 | F 93% |
| 74 | 3.53 to 3.76 | 1.50 | 0.20 | 0.973 | F 93% |
| 75 | 3.57 to 3.77 | 1.42 | 0.20 | 0.972 | F 94% |
| 76 | 3.59 to 3.80 | 1.45 | 0.15 | 0.971 | F 94% |
| 77 | 3.64 to 3.85 | 1.40 | 0.24 | 0.971 | F 94% |
| 78 | 3.66 to 3.89 | 1.39 | 0.14 | 0.970 | F 94% |
| 79 | 3.68 to 4.01 | 1.36 | 0.14 | 0.969 | F 95% |
| 80 | 3.69 to 4.02 | 1.36 | 0.20 | 0.968 | F 95% |
| 81 | 3.72 to 4.13 | 1.31 | 0.21 | 0.967 | F 96% |
| 82 | 3.73 to 4.13 | 1.25 | 0.23 | 0.966 | F 97% |
| 83 | 4.01 to 4.35 | 1.15 | 0.58 | 0.963 | F 92% |
| 84 | 4.04 to 4.36 | 1.14 | 0.56 | 0.963 | F 92% |
| 85 | 4.21 to 4.75 | 1.27 | 0.30 | 0.957 | F 92% |
| 86 | 4.31 to 4.76 | 1.35 | 0.23 | 0.956 | F 92% |
| 87 | 4.35 to 5.36 | 1.01 | 0.26 | 0.953 | F 93% |
| 88 | 4.50 to 5.53 | 1.15 | 0.28 | 0.951 | F 92% |
| 89 | 4.57 to 5.60 | 1.05 | 0.26 | 0.950 | F 92% |
| 90 | 4.75 to 5.63 | 1.06 | 0.27 | 0.948 | F 93% |
| 91 | 4.94 to 5.69 | 0.95 | 0.38 | 0.944 | F 94% |
| 92 | 4.98 to 5.76 | 0.85 | 0.30 | 0.939 | F 94% |
| 93 | 5.27 to 6.03 | 0.79 | 0.45 | 0.934 | F 96% |
| 94 | 5.34 to 6.19 | 0.86 | 0.36 | 0.930 | F 97% |
| 95 | 5.48 to 6.33 | 0.95 | 0.23 | 0.926 | F 97% |
| 96 | 5.49 to 6.45 | 0.86 | 0.29 | 0.922 | F 95% |
| 97 | 6.24 to 6.58 | 0.54 | 0.32 | 0.918 | F 84% |
| 98 | 6.25 to 6.63 | 0.49 | 0.29 | 0.916 | F 84% |
| 99 | 6.35 to 6.70 | 0.46 | 0.24 | 0.915 | F 84% |
| 100 | 6.37 to 6.71 | 0.55 | 0.29 | 0.913 | F 86% |
| 101 | 6.46 to 6.75 | 0.62 | 0.30 | 0.912 | F 88% |
| 102 | 6.48 to 6.78 | 0.65 | 0.34 | 0.911 | F 88% |
| 103 | 6.53 to 6.84 | 0.49 | 0.23 | 0.909 | F 86% |
| 104 | 6.58 to 6.88 | 0.46 | 0.21 | 0.908 | F 85% |
| 105 | 6.62 to 6.92 | 0.44 | 0.23 | 0.907 | F 85% |
| 106 | 6.64 to 6.94 | 0.39 | 0.14 | 0.906 | F 85% |
| 107 | 6.73 to 6.95 | 0.44 | 0.19 | 0.905 | F 86% |
| 108 | 6.76 to 6.95 | 0.39 | 0.14 | 0.904 | F 85% |
| 109 | 6.79 to 7.13 | 0.52 | 0.27 | 0.903 | F 88% |
| 110 | 6.79 to 7.13 | 0.45 | 0.20 | 0.903 | F 86% |
| 111 | 6.90 to 7.18 | 0.52 | 0.24 | 0.901 | F 88% |
| 112 | 6.91 to 7.19 | 0.61 | 0.30 | 0.901 | F 90% |
| 113 | 7.00 to 7.26 | 0.55 | 0.30 | 0.899 | F 89% |
| 114 | 7.00 to 7.26 | 0.58 | 0.30 | 0.899 | F 89% |
| 115 | 7.04 to 7.31 | 0.44 | 0.14 | 0.897 | F 87% |
| 116 | 7.05 to 7.31 | 0.49 | 0.19 | 0.897 | F 88% |
| 117 | 7.11 to 7.45 | 0.42 | 0.13 | 0.895 | F 86% |
| 118 | 7.13 to 7.46 | 0.40 | 0.09 | 0.894 | F 87% |
| 119 | 7.17 to 7.58 | 0.45 | 0.18 | 0.892 | F 87% |
| 120 | 7.21 to 7.58 | 0.39 | 0.08 | 0.891 | F 87% |
| 121 | 7.25 to 7.67 | 0.40 | 0.12 | 0.890 | F 86% |
| 122 | 7.28 to 7.67 | 0.40 | 0.14 | 0.889 | F 87% |
| 123 | 7.30 to 7.73 | 0.50 | 0.28 | 0.887 | F 89% |
| 124 | 7.32 to 7.79 | 0.57 | 0.33 | 0.886 | F 90% |
| 125 | 7.72 to 8.18 | 0.74 | 0.07 | 0.876 | F 91% |
| 126 | 7.72 to 8.30 | 0.73 | 0.07 | 0.876 | F 91% |
| 127 | 9.50 to 12.95 | −1.03 | 0.36 | 0.760 | F 99% |
| 128 | 10.07 to 12.98 | −0.99 | 0.31 | 0.749 | F 98% |
| 129 | 10.94 to 13.22 | −0.87 | 0.24 | 0.731 | F 97% |
| 130 | 11.93 to 13.25 | −0.75 | 0.19 | 0.714 | F 96% |
| 131 | 12.91 to 13.71 | −0.63 | 0.15 | 0.691 | F 95% |
| 132 | 13.01 to 13.91 | −0.52 | 0.06 | 0.685 | F 95% |
| 133 | 14.05 to 14.44 | −0.69 | 0.19 | 0.662 | F 86% |
| 134 | 14.09 to 14.60 | −0.74 | 0.14 | 0.659 | F 87% |
| 135 | 14.36 to 15.05 | −0.37 | 0.25 | 0.649 | F 83% |
| 136 | 14.37 to 15.09 | −0.41 | 0.28 | 0.644 | F 85% |
| 137 | 14.56 to 15.10 | −0.29 | 0.25 | 0.639 | F 86% |
| 138 | 14.57 to 15.11 | −0.20 | 0.22 | 0.637 | F 86% |
| 139 | 14.68 to 15.12 | −0.03 | 0.20 | 0.634 | F 88% |
| 140 | 14.72 to 15.13 | 0.05 | 0.15 | 0.632 | F 88% |
| 141 | 14.80 to 15.15 | 0.09 | 0.13 | 0.630 | F 89% |
| 142 | 14.83 to 15.22 | 0.09 | 0.10 | 0.629 | F 90% |
| 143 | 14.97 to 15.27 | 0.11 | 0.08 | 0.628 | F 92% |
| 144 | 14.99 to 15.33 | 0.11 | 0.09 | 0.627 | F 92% |
| 145 | 15.10 to 15.40 | 0.13 | 0.09 | 0.626 | F 95% |
| 146 | 15.10 to 15.50 | 0.13 | 0.10 | 0.625 | F 95% |
| 147 | 15.15 to 15.59 | 0.14 | 0.08 | 0.624 | F 96% |
| 148 | 15.15 to 15.66 | 0.12 | 0.11 | 0.623 | F 95% |
| 149 | 15.16 to 15.88 | 0.11 | 0.12 | 0.622 | F 94% |
| 150 | 15.16 to 15.95 | 0.10 | 0.12 | 0.621 | F 93% |
| 151 | 15.19 to 16.14 | 0.11 | 0.14 | 0.619 | F 91% |
| 152 | 15.19 to 16.18 | 0.06 | 0.16 | 0.618 | F 90% |
| 153 | 15.24 to 16.34 | 0.12 | 0.09 | 0.615 | F 88% |
| 154 | 15.25 to 16.53 | 0.14 | 0.12 | 0.613 | F 91% |
| 155 | 15.27 to 16.76 | 0.14 | 0.08 | 0.610 | F 87% |
| 156 | 15.28 to 16.91 | 0.13 | 0.06 | 0.609 | F 85% |
| 157 | 15.32 to 17.00 | 0.14 | 0.06 | 0.606 | F 84% |
| 158 | 15.33 to 17.03 | 0.15 | 0.04 | 0.605 | F 83% |
| 159 | 15.39 to 17.23 | 0.16 | 0.05 | 0.603 | F 83% |
| 160 | 15.39 to 17.31 | 0.16 | 0.04 | 0.603 | F 83% |
| 161 | 15.75 to 17.57 | −0.17 | 0.13 | 0.591 | F 85% |
| 162 | 15.75 to 17.81 | −0.18 | 0.12 | 0.591 | F 85% |

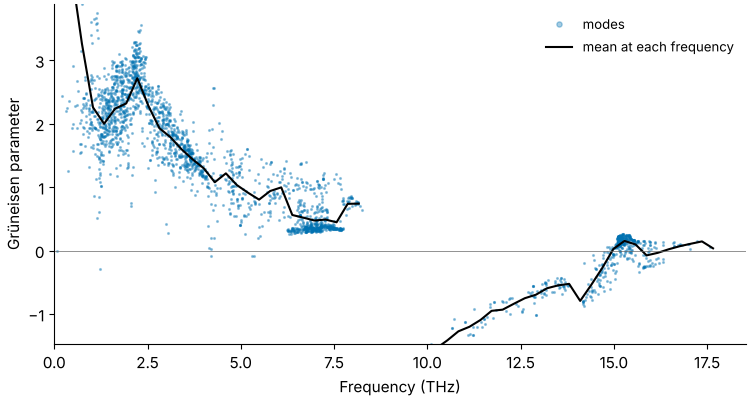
The volume Grüneisen parameters of 2,500 modes of S1 picked at random from the mesh, of which 21 lie outside the plot. A positive one softens as the crystal swells. Modes with a negative one hold 7.7% of the heat capacity at 300 K.

### Expansion to first order

Warming at a fixed cell builds up a thermal pressure, positive in compression, whose slope with temperature is Σ c·γᵢ/V over the modes, where c is a mode's heat capacity. Letting the cell yield turns that into α = S·Σ c·γ/V. At 300 K, Cv = 2.6700 k per atom and V = 18.390 Å³ per atom, so Cv/V = 2.0046 MPa/K.

| Direction | γ, weighted by heat capacity | Thermal pressure's slope (MPa/K) | α (10⁻⁶/K) |
| --- | --- | --- | --- |
| xx | 1.562 | 3.132 | 79.52 |
| yy | 1.451 | 2.908 | 73.79 |
| zz | 1.066 | 2.137 | 4.61 |
| yz | 0.000 | 0.000 | 0.00 |
| xz | 0.000 | 0.000 | 0.01 |
| xy | 0.000 | 0.000 | 0.00 |

The first three add up to a volume coefficient of 157.9×10⁻⁶/K, and the shears are engineering strains. The tensor's principal values are 4.6, 73.8, 79.5×10⁻⁶/K. Zero-point motion alone swells the static cell by 0.90% in volume. The heat capacity at constant pressure adds T·V·α·C·α, which is 0.1892 k per atom at 300 K.

| T (K) | γ = αBV/Cv | α along a (10⁻⁶/K) | along b | along c | α volume | Volume over the static one (%) | Cp (J/(K mol of atoms)) |
| --- | --- | --- | --- | --- | --- | --- | --- |
| 30 | 2.356 | 35.09 | 20.72 | 5.60 | 61.41 | 0.971 | 5.317 |
| 40 | 2.286 | 45.28 | 32.06 | 6.30 | 83.64 | 1.044 | 7.488 |
| 50 | 2.215 | 52.84 | 41.31 | 6.15 | 100.31 | 1.136 | 9.300 |
| 75 | 2.048 | 64.44 | 56.72 | 4.98 | 126.14 | 1.423 | 12.754 |
| 100 | 1.913 | 70.45 | 64.99 | 4.13 | 139.57 | 1.757 | 15.224 |
| 125 | 1.802 | 73.83 | 69.34 | 3.75 | 146.93 | 2.116 | 17.124 |
| 150 | 1.711 | 75.86 | 71.60 | 3.69 | 151.15 | 2.489 | 18.659 |
| 200 | 1.580 | 77.98 | 73.35 | 3.95 | 155.28 | 3.257 | 20.977 |
| 250 | 1.497 | 78.98 | 73.75 | 4.31 | 157.05 | 4.038 | 22.598 |
| 300 | 1.444 | 79.52 | 73.79 | 4.61 | 157.92 | 4.826 | 23.773 |
| 350 | 1.409 | 79.84 | 73.72 | 4.84 | 158.40 | 5.617 | 24.664 |

Under 30 K the mesh is too coarse for the few modes that count. By 400 K the strain from warming has passed 1.7% in the mean or 3% in one direction, and a theory of first order gives no value.

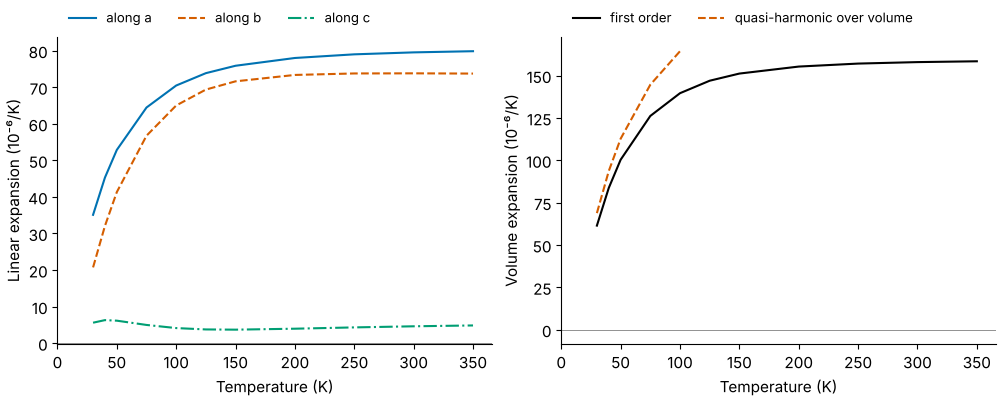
The coefficients of thermal expansion of S1, along the conventional cell's axes to first order (left) and of its volume (right). The first-order curves end before the strain from warming passes 1.7% in the mean or 3% in one direction. The quasi-harmonic curve ends where its least free energy leaves the volumes in the fit, or at 1,000 K.

### The quasi-harmonic approximation over volume

At each of these volumes the cell's shape and the atoms were relaxed in the static potential, and the phonons were calculated again. Energies are in meV per atom, the static one being measured from the static minimum.

| Change (%) | Volume (Å³/atom) | Static energy | Static pressure (GPa) | Lowest mode (THz) | Mean (THz) | Phonons' free energy at 0 K | 300 K | 600 K | 900 K | In the fit |
| --- | --- | --- | --- | --- | --- | --- | --- | --- | --- | --- |
| −3.5 | 17.746 | 1.40 | 0.723 | 0.40i | 6.302 | 39.10 | −19.33 | −153.74 | −327.11 | yes |
| −2.0 | 18.022 | 0.44 | 0.393 | 0.40i | 6.254 | 38.80 | −20.83 | −156.72 | −331.56 | yes |
| −1.0 | 18.206 | 0.11 | 0.190 | 0.42i | 6.222 | 38.60 | −21.84 | −158.72 | −334.57 | yes |
| 0.0 | 18.390 | 0.00 | 0.000 | 0.40i | 6.191 | 38.41 | −22.83 | −160.68 | −337.50 | yes |
| 1.0 | 18.574 | 0.10 | −0.176 | 0.44i | 6.160 | 38.21 | −23.83 | −162.66 | −340.44 | yes |
| 2.0 | 18.757 | 0.40 | −0.340 | 0.44i | 6.128 | 38.02 | −24.90 | −164.76 | −343.57 | yes |
| 3.5 | 19.033 | 1.18 | −0.556 | 0.51i | 6.081 | 37.73 | −26.50 | −167.91 | −348.26 | no |
| 5.0 | 19.309 | 2.30 | −0.753 | 0.50i | 6.057 | 37.58 | −27.40 | −169.71 | −350.97 | no |
| 7.0 | 19.677 | 4.28 | −0.950 | 0.65i | 5.992 | 37.18 | −29.82 | −174.44 | −357.98 | no |
| 9.5 | 20.137 | 7.34 | −1.174 | 0.73i | 5.932 | 36.80 | −32.17 | −179.06 | −364.85 | no |

Modes that are imaginary or under 0.1 THz are left out of the sums, and take their entropy with them. So the fit uses the longest run of volumes round the static one in which a real lowest mode keeps a third of its frequency, the share that is left out changes by under 0.05%, the cell relaxed, and the results lie on smooth curves.

The static energy is fitted by a third-order Birch–Murnaghan curve, which gives the calculated pressures within 0.01 GPa, and the phonons' free energy by a parabola, which misses it at 300 K by at most 0.026 meV per atom. Their sum F is least at the equilibrium volume. There B = V·∂²F/∂V², α = (∂s/∂V)/B with s the entropy, and Cp = Cv + T·V·B·α².

| T (K) | Volume (Å³/atom) | B (GPa) | α volume (10⁻⁶/K) | The same to first order | Cp (J/(K mol of atoms)) |
| --- | --- | --- | --- | --- | --- |
| 0 | 18.5638 | 17.5 | 0.0 | 0.0 | 0.000 |
| 50 | 18.6126 | 16.9 | 112.7 | 100.3 | 9.490 |
| 75 | 18.6733 | 16.5 | 144.6 | 126.1 | 12.959 |
| 100 | 18.7459 | 16.0 | 164.4 | 139.6 | 15.445 |

By 125 K the least free energy has left the volumes in the fit, and no value is given.

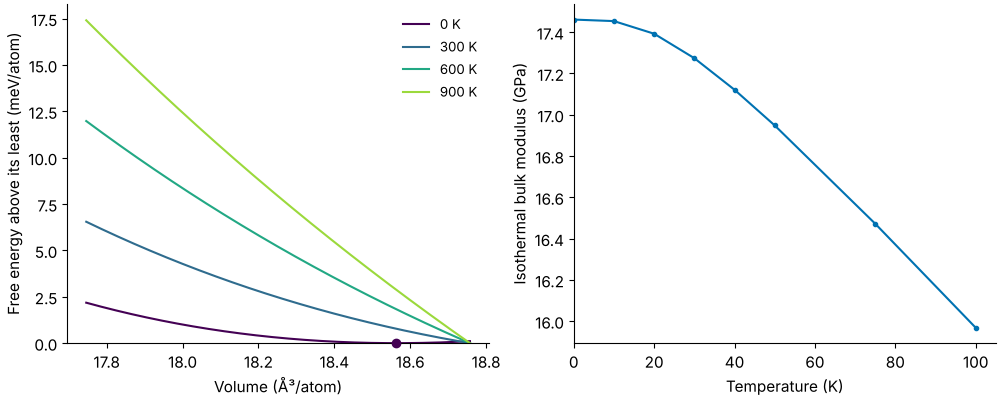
The fitted quasi-harmonic free energy of S1 against volume, each curve measured from its own lowest value, with a dot on each minimum that lies inside the range (left). The bulk modulus is the curvature at the minimum (right).

### Error bars

The first-order calculation was repeated with a supercell of 1728 atoms, a mesh of 12×12×2 and strains of ±1.0%. Its lowest mode is 0.72i THz. At 300 K the two runs give the following.

| Run | α along a (10⁻⁶/K) | along b | along c | α volume | γ = αBV/Cv | Static B (GPa) | Cp (J/(K mol of atoms)) | Entropy (J/(K mol of atoms)) |
| --- | --- | --- | --- | --- | --- | --- | --- | --- |
| Main | 79.52 | 73.79 | 4.61 | 157.92 | 1.44 | 18.33 | 23.77 | 35.43 |
| Repeated | 82.27 | 73.18 | 4.67 | 160.12 | 1.46 | 18.32 | 23.81 | 35.41 |

The route over volume ends at 100 K, so the two theories' difference there is carried to 300 K in proportion to the temperature.

The potential was tested against r²SCAN+rVV10 in a cell of 54 atoms of S1, at rest and with every atom moved at random by about 0.06 Å along each axis, one way and then the opposite way. The part of the forces that changes sign is harmonic, and the part that keeps its sign is anharmonic.

| Part | DFT's rms force (eV/Å) | The potential's over DFT's, by least squares | Rms miss |
| --- | --- | --- | --- |
| Harmonic | 0.8290 | 0.98 | 10% |
| Anharmonic | 0.1665 | 0.97 | 8% |

Scaling each set of constants to match DFT gives a further row. The expansion goes as the cubic constants over the square of the harmonic ones, γ as their plain ratio, B as the harmonic ones, and the entropy as −1.5R times their logarithm.

| Value | Source | Arithmetic | Change |
| --- | --- | --- | --- |
| Volume expansion, first order (10⁻⁶/K) | supercell, mesh and strain | 160.12 − 157.92 | 2.20 |
| Volume expansion, first order (10⁻⁶/K) | the two theories | (164.35 − 139.57) × 300/100 | 74.34 |
| Volume expansion, first order (10⁻⁶/K) | the overall force ratio to DFT | 157.92 × (0.98²/0.97 − 1) | −1.56 |
| Grüneisen parameter, αBV/Cv | supercell, mesh and strain | 1.46 − 1.44 | 0.02 |
| Grüneisen parameter, αBV/Cv | the two theories | 74.34 × 0.0091, which is BV/Cv in 10⁶ K | 0.68 |
| Grüneisen parameter, αBV/Cv | the overall force ratio to DFT | 1.44 × (0.98/0.97 − 1) | 0.01 |
| Cp (J/(K mol of atoms)) | supercell, mesh and strain | 23.81 − 23.77 | 0.04 |
| Cp (J/(K mol of atoms)) | the expansion's bar | 2 × 74.39/157.92 × 1.57, which is Cp − Cv | 1.48 |
| Vibrational entropy (J/(K mol of atoms)) | supercell, mesh and strain | 35.41 − 35.43 | −0.02 |
| Vibrational entropy (J/(K mol of atoms)) | the overall force ratio to DFT | 1.5R × ln 0.98 | −0.25 |
| Static bulk modulus (GPa) | supercell, mesh and strain | 18.32 − 18.33 | −0.01 |
| Static bulk modulus (GPa) | the overall force ratio to DFT | 18.33 × (1/0.98 − 1) | 0.37 |

A value's bar is the root of the sum of the squares of its changes, and at least one in the last place that is printed.

## The polymorph's values

| At 300 K | Value | Error bar | The bar covers |
| --- | --- | --- | --- |
| Volume expansion, first order (10⁻⁶/K) | 157.9 | ±74.4 | supercell, mesh and strain; the two theories; the overall force ratio to DFT |
| Grüneisen parameter, αBV/Cv | 1.44 | ±0.68 | supercell, mesh and strain; the two theories; the overall force ratio to DFT |
| Cp (J/(K mol of atoms)) | 23.77 | ±1.48 | supercell, mesh and strain; the expansion's bar |
| Vibrational entropy (J/(K mol of atoms)) | 35.43 | ±0.25 | supercell, mesh and strain; the overall force ratio to DFT |
| Static bulk modulus (GPa) | 18.3 | ±0.4 | supercell, mesh and strain; the overall force ratio to DFT |
| Cp (J/(g K)) | 0.371 | ±0.023 | supercell, mesh and strain; the expansion's bar |
| Debye temperature of the hot limit, from the mean square frequency (K) | 494 | not calculated | nothing |

The linear expansion of S1 at 300 K, to first order and in 10⁻⁶/K, is:

| Run | Along a | Along b | Along c | Least principal value | Middle | Greatest |
| --- | --- | --- | --- | --- | --- | --- |
| Main | 79.5 | 73.8 | 4.6 | 4.6 | 73.8 | 79.5 |
| Repeated with other settings | 82.3 | 73.2 | 4.7 | 4.7 | 73.2 | 82.3 |

As a test, six supercells were drawn from the harmonic phonons' own distribution of displacements, with zero-point motion. This is the rms force that the harmonic constants miss in them, as a share of the whole, at the first of 100, 300 and 600 K where it passes 40%. The test's supercell is smaller than the phonons', and has harmonic constants of its own. A large share need not shift an element's mean frequency much.

| T (K) | All atoms of S1 | F | Xe | Hg |
| --- | --- | --- | --- | --- |
| 300 | 33% | 36% | 23% | 40% |
| 600 | 60% | 63% | 33% | 76% |

No bar covers anharmonicity beyond the quasi-harmonic level or the functional's error. The test against DFT enters only as overall ratios of the forces in a fixed cell, and strains nothing, so the potential's error can be far over these bars, most of all in the bulk modulus. With the force constants interpolated between the supercell's own wave vectors, S1 has imaginary modes down to 0.41i THz, which are left out of any sum that meets them. At q = (−1/18, 1/9, 2/9) in the conventional cell's reciprocal axes, interpolation gives 0.39i THz, and a supercell that holds that wave vector gives 0.35 THz. So that mode is an artefact of the interpolation. False softness tends to overstate the atoms' thermal motion, and makes other values that hang on the lowest modes less sure. In S1 60% of the rms force at 600 K isn't harmonic, so its values at that temperature and above are rough. For Hg in S1 40% of the rms force isn't harmonic at 300 K, so that element's motion is rough from there. No separate long-range electric term is added to the phonons, so the splitting of longitudinal from transverse optical modes is missing at Γ and rough near it. Values above room temperature assume that the phase survives.
